# Thermoelectric transport: Mg3Ga2B4O12, polymorph F3

The bands are VASP's, in r²SCAN, with a Hubbard U where the polymorph has one.

The nominal charges in Mg3Ga2B4O12 are Mg +2, Ga +3, B +3 and O -2.

## Thermoelectric transport in Mg3Ga2B4O12 (F3)

The values are those of one ordering, F3-1, which stands for 82% of the polymorph at 300 K. The other orderings are left out, and so is the scattering by disorder. The bands, and any rates of scattering, are those of the calculation of the carriers.

### From the bands alone

The Seebeck coefficient S is the mean entropy that a carrier takes with it, over its charge. It depends on how the time between collisions changes with energy, and not on its size, so with few carriers, all of one kind, the bands nearly settle it. Rigid bands are filled to each doping. Two simple models show how much it hangs on the scattering: one time for all carriers, and a rate in proportion to the density of states, as sound waves give. σ/τ is the conductivity for each second of that one time. A mean S is tr(σS)/tr σ, in which each direction counts by its conductivity, so off-diagonal terms can put it outside the three entries shown. The second model's rate can turn the sign of S, which is that model's doing and no prediction. Where heat excites about as many carriers as the doping gives, electrons and holes cancel in S, which then hangs on the gap and on the ratio of their times.

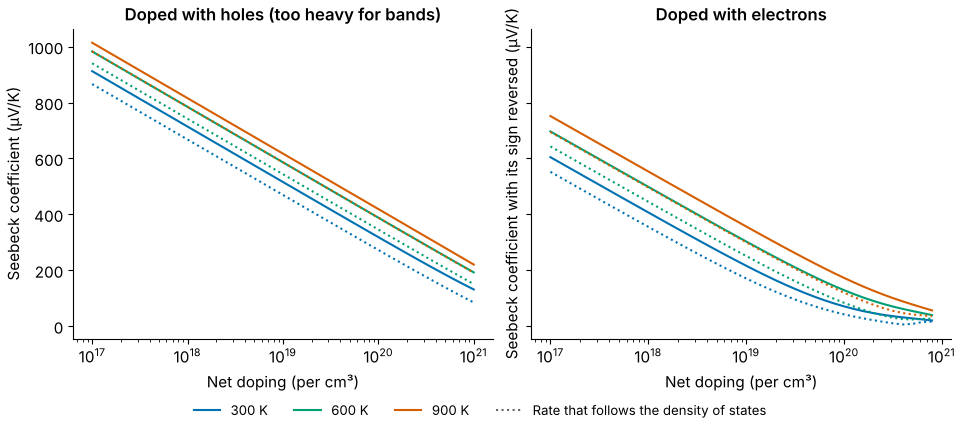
The Seebeck coefficient of Mg3Ga2B4O12 (F3) from its bands alone, for grains side by side. Solid lines give every carrier the same time between collisions, and dotted ones a rate of scattering in proportion to the density of states. Where the carriers are too heavy for bands, the values are only formal.

With holes, which are too heavy for band transport, so that these are formal values, BoltzTraP2's sums give the following, with S in μV/K:

| T (K) | Net doping per cm³ | Fermi level into the band (eV) | S xx | S yy | S zz | Mean S | Mean S in the second model | σ/τ (S/(m s)) |
| --- | --- | --- | --- | --- | --- | --- | --- | --- |
| 300 | 10¹⁷ | −0.219 | +952 | +904 | +913 | +913 | +866 | 6.22×10¹⁴ |
| 300 | 3×10¹⁷ | −0.191 | +858 | +809 | +819 | +818 | +772 | 1.86×10¹⁵ |
| 300 | 10¹⁸ | −0.159 | +754 | +705 | +715 | +714 | +668 | 6.21×10¹⁵ |
| 300 | 3×10¹⁸ | −0.131 | +659 | +611 | +620 | +620 | +573 | 1.86×10¹⁶ |
| 300 | 10¹⁹ | −0.100 | +556 | +507 | +517 | +516 | +470 | 6.21×10¹⁶ |
| 300 | 3×10¹⁹ | −0.071 | +461 | +413 | +422 | +421 | +375 | 1.86×10¹⁷ |
| 300 | 10²⁰ | −0.039 | +359 | +309 | +319 | +319 | +273 | 6.12×10¹⁷ |
| 300 | 3×10²⁰ | −0.006 | +268 | +217 | +227 | +226 | +181 | 1.78×10¹⁸ |
| 300 | 10²¹ | +0.037 | +175 | +120 | +132 | +131 | +85 | 5.26×10¹⁸ |
| 600 | 10¹⁷ | −0.497 | +1023 | +974 | +983 | +983 | +941 | 3.90×10¹⁴ |
| 600 | 3×10¹⁷ | −0.440 | +928 | +879 | +888 | +888 | +846 | 1.17×10¹⁵ |
| 600 | 10¹⁸ | −0.378 | +824 | +776 | +784 | +785 | +742 | 3.90×10¹⁵ |
| 600 | 3×10¹⁸ | −0.321 | +729 | +681 | +690 | +690 | +648 | 1.17×10¹⁶ |
| 600 | 10¹⁹ | −0.259 | +626 | +577 | +586 | +586 | +544 | 3.89×10¹⁶ |
| 600 | 3×10¹⁹ | −0.202 | +531 | +483 | +491 | +492 | +449 | 1.16×10¹⁷ |
| 600 | 10²⁰ | −0.139 | +427 | +379 | +388 | +388 | +346 | 3.85×10¹⁷ |
| 600 | 3×10²⁰ | −0.080 | +333 | +285 | +293 | +294 | +252 | 1.13×10¹⁸ |
| 600 | 10²¹ | −0.010 | +230 | +184 | +191 | +192 | +150 | 3.44×10¹⁸ |
| 900 | 10¹⁷ | −0.795 | +1043 | +1010 | +1012 | +1014 | +983 | 2.68×10¹⁴ |
| 900 | 3×10¹⁷ | −0.710 | +948 | +915 | +917 | +920 | +889 | 8.04×10¹⁴ |
| 900 | 10¹⁸ | −0.617 | +844 | +812 | +813 | +816 | +785 | 2.68×10¹⁵ |
| 900 | 3×10¹⁸ | −0.532 | +750 | +717 | +718 | +721 | +690 | 8.04×10¹⁵ |
| 900 | 10¹⁹ | −0.438 | +646 | +613 | +615 | +617 | +587 | 2.68×10¹⁶ |
| 900 | 3×10¹⁹ | −0.353 | +551 | +519 | +520 | +523 | +492 | 8.02×10¹⁶ |
| 900 | 10²⁰ | −0.259 | +447 | +415 | +416 | +419 | +388 | 2.65×10¹⁷ |
| 900 | 3×10²⁰ | −0.172 | +352 | +320 | +321 | +324 | +294 | 7.81×10¹⁷ |
| 900 | 10²¹ | −0.072 | +247 | +217 | +217 | +220 | +191 | 2.44×10¹⁸ |

With four different tenths of the k-points left out of the fit, the mean S at 300 K and 10¹⁹ holes per cm³ is +515.6, +515.5, +515.8 and +515.5.

With electrons, BoltzTraP2's sums give the following, with S in μV/K:

| T (K) | Net doping per cm³ | Fermi level into the band (eV) | S xx | S yy | S zz | Mean S | Mean S in the second model | σ/τ (S/(m s)) |
| --- | --- | --- | --- | --- | --- | --- | --- | --- |
| 300 | 10¹⁷ | −0.117 | −606 | −605 | −601 | −605 | −552 | 5.50×10¹⁵ |
| 300 | 3×10¹⁷ | −0.088 | −512 | −511 | −507 | −510 | −458 | 1.65×10¹⁶ |
| 300 | 10¹⁸ | −0.056 | −409 | −408 | −404 | −407 | −355 | 5.49×10¹⁶ |
| 300 | 3×10¹⁸ | −0.026 | −316 | −315 | −311 | −314 | −264 | 1.65×10¹⁷ |
| 300 | 10¹⁹ | +0.012 | −218 | −217 | −213 | −216 | −171 | 5.45×10¹⁷ |
| 300 | 3×10¹⁹ | +0.058 | −138 | −138 | −132 | −137 | −98 | 1.61×10¹⁸ |
| 300 | 10²⁰ | +0.144 | −73 | −72 | −65 | −71 | −42 | 5.13×10¹⁸ |
| 300 | 3×10²⁰ | +0.286 | −41 | −38 | −23 | −37 | −11 | 1.37×10¹⁹ |
| 600 | 10¹⁷ | −0.290 | −701 | −699 | −687 | −697 | −643 | 5.24×10¹⁵ |
| 600 | 3×10¹⁷ | −0.233 | −606 | −604 | −592 | −602 | −549 | 1.57×10¹⁶ |
| 600 | 10¹⁸ | −0.170 | −503 | −501 | −488 | −499 | −445 | 5.24×10¹⁶ |
| 600 | 3×10¹⁸ | −0.112 | −409 | −406 | −394 | −405 | −352 | 1.57×10¹⁷ |
| 600 | 10¹⁹ | −0.045 | −307 | −305 | −292 | −303 | −251 | 5.21×10¹⁷ |
| 600 | 3×10¹⁹ | +0.024 | −219 | −216 | −203 | −214 | −165 | 1.54×10¹⁸ |
| 600 | 10²⁰ | +0.126 | −135 | −131 | −113 | −129 | −84 | 4.94×10¹⁸ |
| 600 | 3×10²⁰ | +0.274 | −80 | −77 | −43 | −72 | −32 | 1.33×10¹⁹ |
| 900 | 10¹⁷ | −0.485 | −760 | −756 | −730 | −752 | −695 | 4.94×10¹⁵ |
| 900 | 3×10¹⁷ | −0.400 | −665 | −661 | −636 | −657 | −600 | 1.48×10¹⁶ |
| 900 | 10¹⁸ | −0.306 | −561 | −557 | −532 | −554 | −497 | 4.94×10¹⁶ |
| 900 | 3×10¹⁸ | −0.220 | −467 | −463 | −438 | −459 | −402 | 1.48×10¹⁷ |
| 900 | 10¹⁹ | −0.123 | −365 | −361 | −335 | −357 | −300 | 4.92×10¹⁷ |
| 900 | 3×10¹⁹ | −0.029 | −274 | −270 | −242 | −266 | −210 | 1.46×10¹⁸ |
| 900 | 10²⁰ | +0.096 | −182 | −178 | −145 | −173 | −120 | 4.68×10¹⁸ |
| 900 | 3×10²⁰ | +0.257 | −114 | −110 | −61 | −103 | −57 | 1.27×10¹⁹ |

With four different tenths of the k-points left out of the fit, the mean S at 300 K and 10¹⁹ electrons per cm³ is −216.1, −216.1, −216.3 and −216.1.

### Limits

The error bar on a Seebeck coefficient from the bands alone is its largest change when a tenth of the k-points is left out of the fit. That covers the sampling alone, and not the functional or the model. No power factor is given for holes. The holes' conductivity mass is over 3 electron masses, so they would go only about an atomic spacing between collisions, and band transport doesn't describe them. No power factor is given for electrons. It would need the static permittivity and the elastic constants of this cell from DFT. The holes are so heavy that they may hop, and the Seebeck coefficient of a band then doesn't apply. The bands are taken as rigid, and as they are at 0 K. Whether the crystal can be doped so far, or survives these temperatures, isn't decided here.
